# Charges and bonding: Na2Cu4TeCl8, polymorph S777

The nominal charges in Na2Cu4TeCl8 are Na +1, Cu +2, Te -2 and Cl -1.

It is one ordered structure, in space group P1.

Bader's analysis divides space at the surfaces across which the electron density has no gradient, so that each nucleus has a basin. The basins were found in the density of all electrons, rebuilt from the projector-augmented waves, with the weights of Yu and Trinkle in critic2. The smooth valence density was then added up in them, since a grid can't resolve the cusps at the nuclei.

The cell has 15 atoms, and these vectors in Å, which fix the axes x, y and z and all fractional coordinates: a₁ = (3.7314, 0.0117, -0.0033); a₂ = (-0.3081, 8.9473, -0.0131); a₃ = (-1.8299, -0.6480, 9.7374). The density is that of r²SCAN+rVV10 in VASP at 600 eV, on a 9×4×4 mesh of k-points, and is tabulated on a grid of 64×150×180 points. A Hubbard U − J of 4.2 eV on the d shell of Cu is added, as calculated in VASP for this composition, chosen within the range tried to match HSE06's moment, and the structure is kept as it was relaxed, without a U and with the relaxation's own spins. That relaxation ended with no gap. The spins are parallel, as in the relaxation, which need not be the lowest order.

```
       N       E                     dE             d eps       ncg     rms          rms(c)
DAV:   1     0.375697656812E+04    0.37570E+04   -0.78823E+04 32662   0.283E+03
DAV:   2     0.615006356204E+03   -0.31420E+04   -0.30422E+04 35710   0.107E+03
DAV:   3    -0.438787368352E+02   -0.65889E+03   -0.60400E+03 48088   0.732E+02
DAV:   4    -0.149053176669E+03   -0.10517E+03   -0.10190E+03 52256   0.353E+02
DAV:   5    -0.160673723849E+03   -0.11621E+02   -0.11404E+02 52680   0.981E+01
DAV:   6    -0.161868629809E+03   -0.11949E+01   -0.11807E+01 52288   0.383E+01    0.132E+01
DAV:   7    -0.128280451385E+03    0.33588E+02   -0.25970E+01 45472   0.138E+02    0.972E+00
DAV:   8    -0.127899044453E+03    0.38141E+00   -0.25396E+00 49672   0.375E+01    0.751E+00
DAV:   9    -0.127731273707E+03    0.16777E+00   -0.24598E+00 48032   0.535E+01    0.460E+00
DAV:  10    -0.127772550978E+03   -0.41277E-01   -0.14313E+00 49888   0.393E+01    0.281E+00
DAV:  11    -0.127785389689E+03   -0.12839E-01   -0.36052E-01 49928   0.156E+01    0.217E+00
DAV:  12    -0.127783407874E+03    0.19818E-02   -0.77524E-02 49488   0.111E+01    0.989E-01
DAV:  13    -0.127775081596E+03    0.83263E-02   -0.82824E-02 49992   0.779E+00    0.420E-01
DAV:  14    -0.127777056631E+03   -0.19750E-02   -0.23902E-02 47672   0.486E+00    0.316E-01
DAV:  15    -0.127776918714E+03    0.13792E-03   -0.30875E-03 49120   0.183E+00    0.251E-01
DAV:  16    -0.127776653080E+03    0.26563E-03   -0.14306E-03 49272   0.155E+00    0.156E-01
DAV:  17    -0.127776176956E+03    0.47612E-03   -0.13618E-03 49800   0.105E+00    0.710E-02
DAV:  18    -0.127776102580E+03    0.74376E-04   -0.43506E-04 48736   0.612E-01    0.559E-02
DAV:  19    -0.127776086602E+03    0.15978E-04   -0.17402E-04 43632   0.244E-01    0.324E-02
DAV:  20    -0.127776064438E+03    0.22164E-04   -0.65407E-05 35880   0.240E-01    0.148E-02
DAV:  21    -0.127776084715E+03   -0.20276E-04   -0.10160E-04 34768   0.126E-01    0.155E-02
DAV:  22    -0.127776083452E+03    0.12628E-05   -0.58674E-06 22360   0.563E-02
   1 F= -.12777608E+03 E0= -.12777476E+03  d E =-.264072E-02  mag=     1.3334
```

This is critic2's table, with the atoms in order of atomic number. Volumes are in bohr³, each of 0.14818 Å³. The last column has the valence electrons in each basin, and the columns cp, ncp and mult, which label the sites, aren't used. Nor are Pop and Lap, the sums of the whole density and its Laplacian, which the cusps spoil.

```
* Integrated atomic properties
# Integrable properties 1 to 4
# Id   cp   ncp   Name  Z   mult     Volume            Pop             Lap          electrons
  1    1    1      Na   11  --   6.27493182E+01  1.00728043E+01 -1.13146182E-01  6.13167814E+00
  2    2    2      Na   11  --   6.04928497E+01  1.00648546E+01  3.15832179E-01  6.12844719E+00
  3    3    3      Cl   17  --   2.31797081E+02  1.82695241E+01  8.06154169E-02  7.85024205E+00
  4    4    4      Cl   17  --   1.79793954E+02  1.75198502E+01 -2.17480446E-01  7.65367298E+00
  5    5    5      Cl   17  --   1.80787137E+02  1.77800227E+01  5.74162219E-01  7.59555514E+00
  6    6    6      Cl   17  --   1.82572353E+02  1.88562957E+01  8.14834921E-01  7.63894026E+00
  7    7    7      Cl   17  --   1.68741817E+02  1.72668260E+01  9.50560160E-01  7.59543135E+00
  8    8    8      Cl   17  --   1.82153655E+02  1.71991864E+01  4.35008559E-01  7.57547852E+00
  9    9    9      Cl   17  --   1.83813777E+02  1.71311758E+01  6.93694386E-01  7.52949477E+00
  10   10   10     Cl   17  --   2.00698335E+02  1.83224726E+01 -2.16710553E+00  7.68247623E+00
  11   11   11     Cu   29  --   9.22622579E+01  2.83502137E+01 -2.58929600E-01  1.83175801E+01
  12   12   12     Cu   29  --   8.95105868E+01  3.47678513E+01 -1.35831733E-01  1.82316407E+01
  13   13   13     Cu   29  --   7.28120125E+01  3.34333575E+01 -4.43747261E-01  1.79391813E+01
  14   14   14     Cu   29  --   9.78272325E+01  2.80488694E+01  1.70439229E-01  1.85619766E+01
  15   15   15     Te   52  --   2.07457806E+02  5.13175711E+01 -6.98906317E-01  5.56820487E+00
------------------------------------------------------------------------------------------------
  Sum                            2.19347017E+03  3.38400875E+02 -8.76587691E-12  1.52000000E+02
```

critic2 took 5.3 s, reading the grids included, with 16 threads (AMD EPYC).

The basins hold 152.000 of the cell's 152 valence electrons, and fill 325.04 of its 325.04 Å³. An atom's charge is the valence count that the calculation gives it, less the electrons N in its basin. Its radius is that of a sphere of the basin's volume.

The moments are sums of VASP's spin density in soft-edged spheres round the atoms, as large as can be without overlapping (radii Cu 1.02 Å). They miss the spin between the spheres, so they can lie below VASP's projected moments.

| Site | Atoms | Fractional position | Valence | N | Charge (e) | Volume (Å³) | Radius (Å) | Moment in a sphere (μB) |
| --- | --- | --- | --- | --- | --- | --- | --- | --- |
| Na1 | 1 | 0.899 0.085 0.829 | 7 | 6.132 | +0.868 | 9.30 | 1.30 | 0.00 |
| Na2 | 1 | 0.040 0.849 0.129 | 7 | 6.128 | +0.872 | 8.96 | 1.29 | 0.00 |
| Cu1 | 1 | 0.404 0.542 0.811 | 19 | 18.318 | +0.682 | 13.67 | 1.48 | +0.08 |
| Cu2 | 1 | 0.783 0.767 0.529 | 19 | 18.232 | +0.768 | 13.26 | 1.47 | +0.24 |
| Cu3 | 1 | 0.233 0.221 0.516 | 19 | 17.939 | +1.061 | 10.79 | 1.37 | +0.65 |
| Cu4 | 1 | 0.609 0.465 0.259 | 19 | 18.562 | +0.438 | 14.50 | 1.51 | +0.01 |
| Te | 1 | 0.030 0.342 0.121 | 6 | 5.568 | +0.432 | 30.74 | 1.94 | 0.00 |
| Cl1 | 1 | 0.465 0.959 0.973 | 7 | 7.850 | -0.850 | 34.35 | 2.02 | 0.00 |
| Cl2 | 1 | 0.368 0.292 0.751 | 7 | 7.654 | -0.654 | 26.64 | 1.85 | +0.06 |
| Cl3 | 1 | 0.974 0.580 0.951 | 7 | 7.596 | -0.596 | 26.79 | 1.86 | +0.01 |
| Cl4 | 1 | 0.842 0.027 0.555 | 7 | 7.639 | -0.639 | 27.05 | 1.86 | +0.06 |
| Cl5 | 1 | 0.679 0.395 0.480 | 7 | 7.595 | -0.595 | 25.00 | 1.81 | +0.05 |
| Cl6 | 1 | 0.337 0.710 0.648 | 7 | 7.575 | -0.575 | 26.99 | 1.86 | +0.06 |
| Cl7 | 1 | 0.116 0.130 0.280 | 7 | 7.529 | -0.529 | 27.24 | 1.87 | +0.04 |
| Cl8 | 1 | 0.625 0.722 0.295 | 7 | 7.683 | -0.683 | 29.74 | 1.92 | +0.01 |

For an error bar the charges were found again in r²SCAN+U with lighter settings: 500 eV, a 3×1×1 mesh, a grid of 54×128×144 points and no rVV10.

```
* Integrated atomic properties
# Integrable properties 1 to 4
# Id   cp   ncp   Name  Z   mult     Volume            Pop             Lap          electrons
  1    1    1      Na   11  --   6.27654727E+01  1.00204553E+01 -4.37695017E-02  6.12971611E+00
  2    2    2      Na   11  --   6.06356504E+01  9.99142559E+00 -1.16295437E-01  6.12702971E+00
  3    3    3      Cl   17  --   2.31679860E+02  1.84518839E+01 -1.33850037E-01  7.85031968E+00
  4    4    4      Cl   17  --   1.79537005E+02  1.74791440E+01  1.61742150E-01  7.65130984E+00
  5    5    5      Cl   17  --   1.80740565E+02  1.74620987E+01  1.15135835E-01  7.59708493E+00
  6    6    6      Cl   17  --   1.83047726E+02  1.71288002E+01 -7.52445844E-01  7.64475129E+00
  7    7    7      Cl   17  --   1.68869361E+02  1.72134352E+01  5.87294335E-01  7.59809118E+00
  8    8    8      Cl   17  --   1.81994281E+02  1.75022237E+01 -6.77182030E-01  7.57501114E+00
  9    9    9      Cl   17  --   1.83679371E+02  1.72342451E+01  2.00384120E-02  7.52605206E+00
  10   10   10     Cl   17  --   2.00654787E+02  1.71508813E+01 -6.10605861E-01  7.68333711E+00
  11   11   11     Cu   29  --   9.22337244E+01  2.73350150E+01 -1.03274061E-01  1.83190122E+01
  12   12   12     Cu   29  --   8.95264341E+01  3.01427712E+01  1.99593900E+00  1.82329071E+01
  13   13   13     Cu   29  --   7.28017730E+01  2.65666087E+01 -1.06122661E-01  1.79426489E+01
  14   14   14     Cu   29  --   9.77913788E+01  2.74911210E+01 -2.86693467E-01  1.85616548E+01
  15   15   15     Te   52  --   2.07512785E+02  4.94430599E+01 -4.99108292E-02  5.56107986E+00
------------------------------------------------------------------------------------------------
  Sum                            2.19347017E+03  3.20613169E+02 -1.41845563E-12  1.52000006E+02
```

critic2 took 2.0 s, reading the grids included, with 16 threads (Intel(R) Xeon(R) Processor).

The error bar is the size of the change in each element's mean. It covers the settings, but neither the functional nor the choice of how to divide space.

| Element | First run (e) | Lighter settings (e) | ± |
| --- | --- | --- | --- |
| Na | +0.870 | +0.872 | 0.002 |
| Cu | +0.737 | +0.736 | 0.001 |
| Te | +0.432 | +0.439 | 0.007 |
| Cl | -0.640 | -0.641 | 0.001 |

Hirshfeld's rule divides space otherwise. It shares the density at each point among the atoms in proportion to their free, neutral densities, and usually gives smaller charges. Here it was applied to the smooth valence density of the first run.

```
* Integrated atomic properties
# Integrable properties 1 to 4
# Id   cp   ncp   Name  Z   mult     Volume            Pop             Lap          electrons
  1    1    1      Na   11  --   1.46024640E+02  1.07993106E+01  1.55416881E+00  6.85175945E+00
  2    2    2      Na   11  --   1.46916017E+02  1.07968794E+01  1.61766302E+00  6.85557989E+00
  3    3    3      Cl   17  --   1.67354710E+02  1.77178044E+01 -1.05617300E+00  7.30189539E+00
  4    4    4      Cl   17  --   1.43168387E+02  1.70334189E+01 -6.63647110E-01  7.17845215E+00
  5    5    5      Cl   17  --   1.42124468E+02  1.72730807E+01 -7.82339012E-01  7.09547540E+00
  6    6    6      Cl   17  --   1.44757339E+02  1.83946545E+01 -6.40957015E-01  7.18806651E+00
  7    7    7      Cl   17  --   1.41139873E+02  1.68422716E+01 -5.24729490E-01  7.18251792E+00
  8    8    8      Cl   17  --   1.44303068E+02  1.67434706E+01 -3.51858871E-01  7.13674991E+00
  9    9    9      Cl   17  --   1.51431725E+02  1.66736597E+01 -8.41513184E-01  7.06927773E+00
  10   10   10     Cl   17  --   1.52401762E+02  1.78098898E+01 -7.03554187E-01  7.18138071E+00
  11   11   11     Cu   29  --   1.30640392E+02  2.88878146E+01  3.60582325E-01  1.88332658E+01
  12   12   12     Cu   29  --   1.33086211E+02  3.53336101E+01  3.83990761E-01  1.87760480E+01
  13   13   13     Cu   29  --   1.12756729E+02  3.41345546E+01  7.31487262E-01  1.86197282E+01
  14   14   14     Cu   29  --   1.21096427E+02  2.83875803E+01 -2.65628374E-01  1.88491005E+01
  15   15   15     Te   52  --   2.16268426E+02  5.15728757E+01  1.18250806E+00  5.88070258E+00
------------------------------------------------------------------------------------------------
  Sum                            2.19347017E+03  3.38400875E+02 -1.06403775E-10  1.52000000E+02
```

critic2 took 11.1 s, reading the grids included, with 16 threads (AMD EPYC).

| Element | Valence | Mean N | Hirshfeld charge (e) | Bader charge (e) |
| --- | --- | --- | --- | --- |
| Na | 7 | 6.854 | +0.146 | +0.870 |
| Cu | 19 | 18.770 | +0.230 | +0.737 |
| Te | 6 | 5.881 | +0.119 | +0.432 |
| Cl | 7 | 7.167 | -0.167 | -0.640 |

The nominal charges are oxidation states that were assumed with the composition, and not calculated, so they need not be this structure's. Against them the mean Bader charges are Na +0.87 for +1 (87%), Cu +0.74 for +2 (37%), Te +0.43 for -2 (the opposite sign) and Cl -0.64 for -1 (64%).

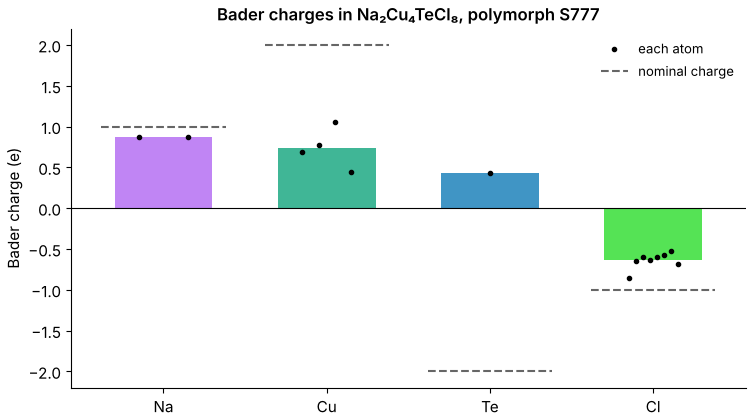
The Bader charge of each atom (dots) and each element's mean (bars), with the assumed nominal charges (dashed).

Neighbours are pairs with no third atom in the sphere that they span, and within 1.2 times either atom's nearest distance, with each distance scaled by the two covalent radii. A contact with under a fifth of the density of the densest one between the same elements is left out, as is one whose line dips twice. Along each pair's straight line the density of all electrons was interpolated, and its least value found. That lies close to the bond critical point of an unbent bond. It is low where closed shells touch, and higher where electrons are shared. Its place divides the distance into two radii.

| Pair | Distance (Å) | In the cell | Least density (e/Å³) | First radius (Å) | Second radius (Å) |
| --- | --- | --- | --- | --- | --- |
| Cu4–Te | 2.504 | 1 | 0.458 | 1.13 | 1.38 |
| Cu4–Te | 2.512 | 1 | 0.452 | 1.13 | 1.38 |
| Cu1–Cl6 | 2.254 | 1 | 0.490 | 1.04 | 1.22 |
| Cu1–Cl2 | 2.272 | 1 | 0.473 | 1.05 | 1.23 |
| Cu2–Cl6 | 2.277 | 1 | 0.473 | 1.02 | 1.25 |
| Cu2–Cl6 | 2.278 | 1 | 0.472 | 1.03 | 1.25 |
| Cu4–Cl5 | 2.291 | 1 | 0.460 | 1.03 | 1.26 |
| Cu2–Cl8 | 2.293 | 1 | 0.458 | 1.05 | 1.24 |
| Cu4–Cl8 | 2.300 | 1 | 0.450 | 1.03 | 1.26 |
| Cu1–Cl3 | 2.319 | 1 | 0.429 | 1.07 | 1.25 |
| Cu3–Cl4 | 2.327 | 1 | 0.427 | 1.02 | 1.30 |
| Cu2–Cl4 | 2.328 | 1 | 0.417 | 1.07 | 1.26 |
| Cu1–Cl3 | 2.331 | 1 | 0.418 | 1.07 | 1.26 |
| Cu3–Cl2 | 2.337 | 1 | 0.423 | 1.03 | 1.31 |
| Cu3–Cl5 | 2.338 | 1 | 0.419 | 1.03 | 1.31 |
| Cu3–Cl7 | 2.396 | 1 | 0.365 | 1.05 | 1.34 |
| Cu3–Cl5 | 2.616 | 1 | 0.237 | 1.18 | 1.44 |
| Te–Cl7 | 2.525 | 1 | 0.458 | 1.21 | 1.31 |
| Te–Cl3 | 2.785 | 1 | 0.282 | 1.34 | 1.45 |
| Na1–Cl1 | 2.618 | 1 | 0.126 | 1.07 | 1.54 |
| Na2–Cl1 | 2.627 | 1 | 0.123 | 1.08 | 1.55 |
| Na1–Cl1 | 2.646 | 1 | 0.118 | 1.08 | 1.56 |
| Na2–Cl1 | 2.659 | 1 | 0.115 | 1.09 | 1.57 |
| Na1–Cl4 | 2.713 | 1 | 0.101 | 1.11 | 1.60 |
| Na2–Cl8 | 2.734 | 1 | 0.095 | 1.12 | 1.61 |
| Na1–Cl2 | 2.753 | 1 | 0.091 | 1.13 | 1.62 |
| Na1–Cl2 | 2.792 | 1 | 0.083 | 1.14 | 1.65 |
| Na2–Cl8 | 2.795 | 1 | 0.081 | 1.15 | 1.65 |
| Na2–Cl7 | 2.833 | 1 | 0.070 | 1.16 | 1.67 |
| Na2–Cl3 | 2.873 | 1 | 0.067 | 1.18 | 1.70 |
| Na1–Te | 3.537 | 1 | 0.032 | 1.31 | 2.23 |

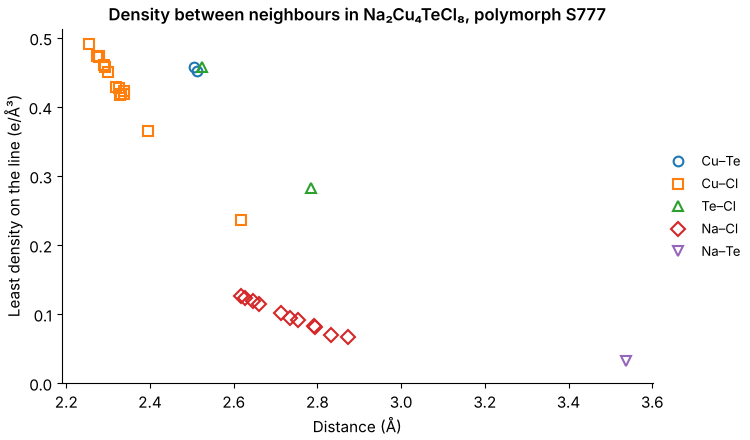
The least electron density on the straight line between each pair of neighbours, against their distance.

This is the density in e/Å³ along the densest contact of each pair of elements, against the share of the way from the first atom to the second.

| Share | Cu–Te, 2.50 Å | Cu–Cl, 2.25 Å | Te–Cl, 2.53 Å | Na–Cl, 2.62 Å | Na–Te, 3.54 Å |
| --- | --- | --- | --- | --- | --- |
| 0.15 | 22.1 | 29.8 | 27.9 | 8.11 | 2.76 |
| 0.20 | 7.89 | 12.3 | 11.9 | 2.91 | 0.693 |
| 0.25 | 2.88 | 4.76 | 4.23 | 1.05 | 0.187 |
| 0.30 | 1.24 | 1.99 | 1.67 | 0.4 | 0.061 |
| 0.35 | 0.683 | 0.968 | 0.848 | 0.184 | 0.0334 |
| 0.40 | 0.495 | 0.594 | 0.565 | 0.128 | 0.0345 |
| 0.45 | 0.458 | 0.491 | 0.469 | 0.142 | 0.0495 |
| 0.50 | 0.492 | 0.532 | 0.466 | 0.203 | 0.079 |
| 0.55 | 0.58 | 0.671 | 0.537 | 0.313 | 0.131 |
| 0.60 | 0.737 | 0.901 | 0.69 | 0.493 | 0.218 |
| 0.65 | 1.05 | 1.23 | 0.941 | 0.772 | 0.361 |
| 0.70 | 1.86 | 1.63 | 1.3 | 1.17 | 0.593 |
| 0.75 | 4.43 | 2.02 | 1.72 | 1.65 | 1.04 |
| 0.80 | 12.3 | 2.79 | 2.19 | 2.13 | 2.49 |
| 0.85 | 28.6 | 8.61 | 5.06 | 4.32 | 9.63 |

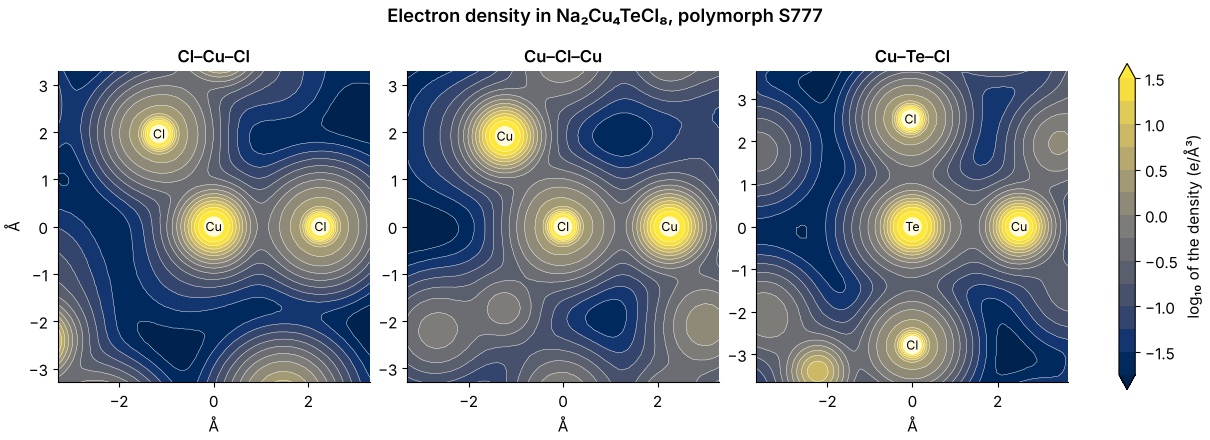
The density of all electrons in planes through Cl–Cu–Cl, Cu–Cl–Cu and Cu–Te–Cl, with contours a quarter of a decade apart. Atoms within 0.35 Å of a plane are labelled.

The electron localisation function, ELF, is near 1 where electrons pair, 0.5 in a uniform gas, and near 0 between closed shells. It was found from the smooth valence orbitals, as the mean of the two spins', on a grid of 24×54×60 points, so it is only qualitative near a nucleus, and means nothing inside the cores. These are its values along the same lines.

| Share | Cu–Te | Cu–Cl | Te–Cl | Na–Cl | Na–Te |
| --- | --- | --- | --- | --- | --- |
| 0.25 | 0.33 | 0.41 | 0.59 | 0.34 | 0.17 |
| 0.30 | 0.21 | 0.27 | 0.57 | 0.18 | 0.02 |
| 0.35 | 0.16 | 0.16 | 0.53 | 0.04 | 0.01 |
| 0.40 | 0.21 | 0.11 | 0.50 | 0.02 | 0.04 |
| 0.45 | 0.40 | 0.15 | 0.51 | 0.13 | 0.33 |
| 0.50 | 0.65 | 0.36 | 0.57 | 0.48 | 0.78 |
| 0.55 | 0.81 | 0.65 | 0.67 | 0.75 | 0.91 |
| 0.60 | 0.88 | 0.82 | 0.77 | 0.84 | 0.95 |
| 0.65 | 0.89 | 0.87 | 0.83 | 0.87 | 0.97 |
| 0.70 | 0.88 | 0.87 | 0.84 | 0.88 | 0.97 |
| 0.75 | 0.85 | 0.84 | 0.82 | 0.86 | 0.97 |

| Pair | Mean ELF where the density is least |
| --- | --- |
| Cu–Te | 0.40 |
| Cu–Cl | 0.17 |
| Te–Cl | 0.44 |
| Na–Cl | 0.02 |
| Na–Te | 0.01 |

Its maxima above 0.6 that lie over 0.45 Å from every nucleus mark bonding pairs, lone pairs, or the closed outer shell of an anion or a cation. One this close to a heavy atom can lie inside its core. In a void with almost no density the function is unreliable. Those over 0.5 Å beyond the nearest atom's covalent radius aren't listed. This is the highest beside each site.

| Nearest site | ELF | Fractional position | Distance (Å) | Next nearest | Its distance (Å) |
| --- | --- | --- | --- | --- | --- |
| Te | 0.97 | 0.000 0.259 0.033 | 1.10 | Na1 | 2.44 |
| Cl7 | 0.91 | 0.917 0.093 0.267 | 0.79 | Na2 | 2.61 |
| Cl5 | 0.91 | 0.708 0.463 0.533 | 0.77 | Cu4 | 2.69 |
| Cl3 | 0.91 | 0.000 0.648 0.000 | 0.75 | Na2 | 2.13 |
| Cl6 | 0.91 | 0.375 0.778 0.700 | 0.76 | Cu1 | 2.43 |
| Cl2 | 0.91 | 0.208 0.259 0.783 | 0.79 | Na1 | 2.03 |
| Cl4 | 0.91 | 0.833 0.037 0.633 | 0.79 | Na1 | 1.94 |
| Cl8 | 0.90 | 0.792 0.759 0.267 | 0.80 | Na2 | 1.98 |
| Cl1 | 0.88 | 0.417 0.889 0.917 | 0.81 | Na1 | 2.71 |

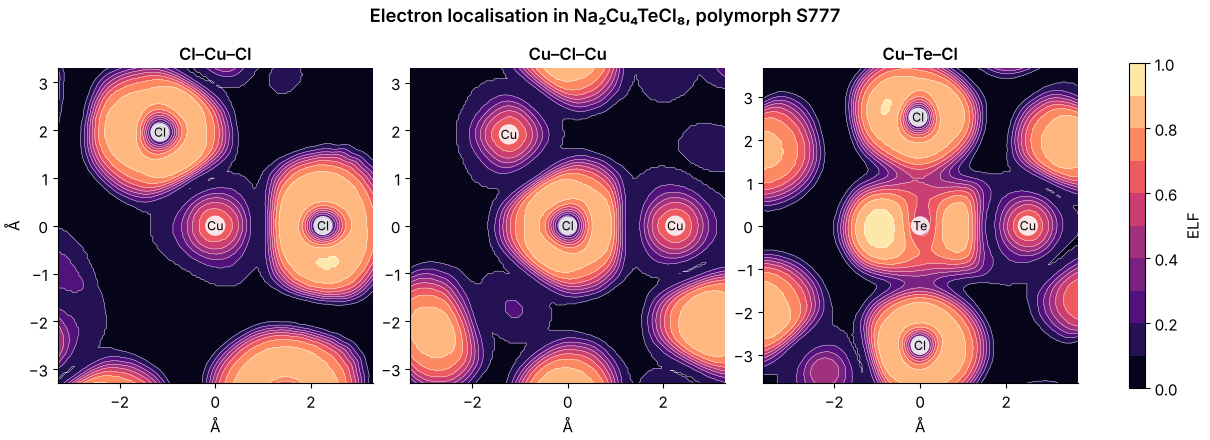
The electron localisation function of the valence electrons in planes through Cl–Cu–Cl, Cu–Cl–Cu and Cu–Te–Cl. Atoms within 0.35 Å of a plane are labelled, and values inside their cores mean nothing. Any specks or ragged edges where the density is low are numerical noise.

VASP averages an electron's electrostatic energy in the smooth density over a small sphere round each nucleus. Between atoms of one element, a lower energy tends to bind the core electrons more tightly. It isn't a core level, which also feels exchange and correlation, and the true shape of the atom's own shells inside its sphere. So calculated core levels can split by more or less. These are VASP's values in eV, with the atoms in order of atomic number.

```
 average (electrostatic) potential at core
       1 -50.0555       2 -50.0799       3-149.3506       4-150.7626       5-151.2257
       6-150.7774       7-150.8663       8-151.0283       9-151.4209      10-150.7157
      11 -96.7950      12 -97.5196      13-100.2441      14 -97.8954      15 -97.0132
```

| Site | Energy at the core (eV) | Below the element's mean (eV) | Madelung potential of the Bader charges (V) | Of the nominal charges (V) |
| --- | --- | --- | --- | --- |
| Na1 | -50.056 | -0.01 | -7.14 | -10.85 |
| Na2 | -50.080 | +0.01 | -8.22 | -11.91 |
| Cu1 | -96.795 | -1.32 | -7.43 | -15.25 |
| Cu2 | -97.520 | -0.59 | -8.38 | -11.81 |
| Cu3 | -100.244 | +2.13 | -9.57 | -15.42 |
| Cu4 | -97.895 | -0.22 | -2.74 | -19.23 |
| Te | -97.013 | 0.00 | -1.57 | +8.74 |
| Cl1 | -149.351 | -1.42 | +7.22 | +4.92 |
| Cl2 | -150.763 | -0.01 | +6.86 | +11.75 |
| Cl3 | -151.226 | +0.46 | +5.53 | +9.00 |
| Cl4 | -150.777 | +0.01 | +6.23 | +13.84 |
| Cl5 | -150.866 | +0.10 | +5.91 | +15.00 |
| Cl6 | -151.028 | +0.26 | +5.05 | +18.12 |
| Cl7 | -151.421 | +0.65 | +4.90 | +2.96 |
| Cl8 | -150.716 | -0.05 | +6.08 | +13.09 |

The Madelung potentials are Ewald sums over point charges at the other nuclei. A higher one binds electrons more tightly, but it leaves out the atom's own charge and the shapes of its neighbours, so it need not follow small shifts. Their energy, E = ½ Σ qV, is -2.27 eV per atom with the Bader charges and -8.41 with the nominal ones.
